# The melt: density, structure, diffusion, conductivity and viscosity: AgB3PbF12, polymorph S1

The nominal charges in AgB3PbF12 are Ag +1, B +3, Pb +2 and F -1.

Classical molecular dynamics of the melt in a learned interatomic potential, with diffusion from mean squared displacements and viscosity from the Green–Kubo relation. A melt has no memory of a polymorph, so this holds for the composition. The box holds 272 atoms for 82 ps, so the melt cannot part into two liquids or lose a gas as a real one might, and diffusion in so small a box is somewhat too slow. The nuclei are classical, and the potential has no explicit electrons.

A box of 272 atoms was melted at 1080 K and drawn out into a cube. Copies were run at 1.05, 1.2 and 1.35 times 670 K, a working value that was set from the runs on polymorph S1 and is not a melting point. Each settled for 12 ps and was measured for 20 ps at zero pressure, and then ran for 50 ps at its mean volume with a weak thermostat. The time step was 2 fs.

A run is left out if it swelled to over 2.5 times the volume of the crystal at rest, as when something boils off, or if its volume drifted steadily by over 6% from the first three tenths of the measured stretch to the last three. So is any run hotter than one that swelled.

| T (K) | Volume over the crystal's | Drift (%) | Kept |
| --- | --- | --- | --- |
| 700 | 1.26 ± 0.02 | -1.7 | yes |
| 800 | 1.31 ± 0.04 | 6.4 | no |
| 900 | 1.43 ± 0.02 | 2.5 | no |

## Density and heat capacity

The enthalpy is measured from the crystal at rest, whose volume is 12.99 Å³ per atom. Errors are from five blocks, and are doubled, since a melt's blocks are correlated. The density is 1.66054 × 33.852/V, where 33.852 is the mean atomic mass.

| T set (K) | T found (K) | Enthalpy (meV/atom) | V (Å³/atom) | Density (g/cm³) |
| --- | --- | --- | --- | --- |
| 700 | 705 | 236.2 ± 4.8 | 16.42 ± 0.21 | 3.423 ± 0.043 |

A melt that is still settling, or boiling, shows a drift. These are successive tenths of each measured stretch, as the enthalpy and V.

| Tenth | 700 K |
| --- | --- |
| 1 | 225.5, 16.84 |
| 2 | 237.7, 16.51 |
| 3 | 241.6, 16.24 |
| 4 | 241.0, 16.73 |
| 5 | 240.6, 16.63 |
| 6 | 231.1, 16.45 |
| 7 | 238.4, 16.07 |
| 8 | 245.7, 16.60 |
| 9 | 232.2, 16.27 |
| 10 | 228.5, 15.88 |

## Structure

g(r) is the density of one element's atoms at a distance r from another's, over their mean density. It was gathered in steps of 0.05 Å, and is printed in steps of 0.1 Å from the first that isn't empty.

At 700 K:

| r (Å) | B–B | B–F | B–Ag | B–Pb | F–F | F–Ag | F–Pb | Ag–Ag | Ag–Pb | Pb–Pb |
| --- | --- | --- | --- | --- | --- | --- | --- | --- | --- | --- |
| 1.25 | 0 | 2.27 | 0 | 0 | 0 | 0 | 0 | 0 | 0 | 0 |
| 1.35 | 0 | 18.45 | 0 | 0 | 0 | 0 | 0 | 0 | 0 | 0 |
| 1.45 | 0 | 14.26 | 0 | 0 | 0 | 0 | 0 | 0 | 0 | 0 |
| 1.55 | 0 | 1.75 | 0 | 0 | 0 | 0 | 0 | 0 | 0 | 0 |
| 1.65 | 0 | 0.14 | 0 | 0 | 0 | 0 | 0 | 0 | 0 | 0 |
| 1.75 | 0 | 0.03 | 0 | 0 | 0 | 0 | 0 | 0 | 0 | 0 |
| 1.85 | 0 | 0.01 | 0 | 0 | 0 | 0 | 0 | 0 | 0 | 0 |
| 1.95 | 0 | 0.01 | 0 | 0 | 0 | 0 | 0.01 | 0 | 0 | 0 |
| 2.05 | 0 | 0.01 | 0 | 0 | 0.08 | 0.11 | 0.28 | 0 | 0 | 0 |
| 2.15 | 0 | 0.01 | 0 | 0 | 1.31 | 0.62 | 1.09 | 0 | 0 | 0 |
| 2.25 | 0 | 0.03 | 0 | 0 | 4.35 | 1.76 | 1.78 | 0 | 0 | 0 |
| 2.35 | 0 | 0.02 | 0 | 0 | 3.48 | 2.46 | 2.47 | 0 | 0 | 0 |
| 2.45 | 0 | 0.03 | 0 | 0 | 0.99 | 2.58 | 2.89 | 0 | 0 | 0 |
| 2.55 | 0 | 0.03 | 0.01 | 0 | 0.47 | 2.22 | 2.71 | 0 | 0 | 0 |
| 2.65 | 0.01 | 0.04 | 0.05 | 0 | 0.55 | 1.84 | 2.27 | 0 | 0 | 0 |
| 2.75 | 0.02 | 0.07 | 0.19 | 0.01 | 0.73 | 1.55 | 1.82 | 0 | 0 | 0 |
| 2.85 | 0.04 | 0.12 | 0.64 | 0.02 | 0.84 | 1.29 | 1.50 | 0 | 0 | 0 |
| 2.95 | 0.05 | 0.21 | 1.31 | 0.33 | 0.86 | 1.14 | 1.15 | 0 | 0 | 0 |
| 3.05 | 0.07 | 0.32 | 1.93 | 0.77 | 0.90 | 0.97 | 0.94 | 0.02 | 0 | 0 |
| 3.15 | 0.07 | 0.41 | 2.66 | 1.43 | 0.88 | 0.89 | 0.78 | 0.09 | 0 | 0 |
| 3.25 | 0.14 | 0.56 | 2.80 | 1.93 | 0.88 | 0.82 | 0.71 | 0.08 | 0.02 | 0 |
| 3.35 | 0.16 | 0.69 | 3.01 | 2.35 | 0.86 | 0.79 | 0.70 | 0.14 | 0.04 | 0 |
| 3.45 | 0.16 | 0.83 | 3.18 | 2.78 | 0.85 | 0.83 | 0.65 | 0.22 | 0.01 | 0 |
| 3.55 | 0.25 | 0.93 | 3.09 | 3.19 | 0.80 | 0.88 | 0.69 | 0.30 | 0.09 | 0.02 |
| 3.65 | 0.40 | 1.06 | 2.81 | 3.52 | 0.80 | 0.87 | 0.72 | 0.57 | 0.08 | 0.02 |
| 3.75 | 0.54 | 1.14 | 2.45 | 3.60 | 0.78 | 0.94 | 0.82 | 0.54 | 0.14 | 0.08 |
| 3.85 | 0.83 | 1.24 | 1.86 | 3.17 | 0.79 | 1.00 | 0.91 | 0.99 | 0.25 | 0.27 |
| 3.95 | 0.94 | 1.27 | 1.51 | 2.57 | 0.80 | 1.09 | 1.05 | 1.07 | 0.43 | 0.54 |
| 4.05 | 1.13 | 1.27 | 1.18 | 1.77 | 0.80 | 1.20 | 1.15 | 1.01 | 0.47 | 0.91 |
| 4.15 | 1.41 | 1.23 | 0.98 | 1.31 | 0.84 | 1.30 | 1.28 | 1.30 | 0.57 | 1.51 |
| 4.25 | 1.44 | 1.21 | 0.83 | 1.07 | 0.89 | 1.34 | 1.39 | 1.40 | 0.71 | 2.18 |
| 4.35 | 1.52 | 1.16 | 0.64 | 0.78 | 0.95 | 1.44 | 1.51 | 1.32 | 0.94 | 2.22 |
| 4.45 | 1.59 | 1.13 | 0.66 | 0.63 | 1.02 | 1.37 | 1.56 | 1.39 | 1.02 | 1.34 |
| 4.55 | 1.65 | 1.06 | 0.60 | 0.57 | 1.08 | 1.34 | 1.54 | 1.32 | 1.15 | 0.72 |
| 4.65 | 1.56 | 1.05 | 0.56 | 0.50 | 1.16 | 1.18 | 1.52 | 1.33 | 1.13 | 0.61 |
| 4.75 | 1.54 | 1.00 | 0.56 | 0.51 | 1.20 | 1.04 | 1.38 | 1.63 | 1.22 | 0.56 |
| 4.85 | 1.55 | 1.00 | 0.54 | 0.51 | 1.22 | 0.94 | 1.17 | 1.32 | 1.21 | 0.77 |
| 4.95 | 1.55 | 0.99 | 0.56 | 0.48 | 1.24 | 0.84 | 1.01 | 1.31 | 1.36 | 0.63 |
| 5.05 | 1.46 | 1.00 | 0.59 | 0.52 | 1.21 | 0.76 | 0.84 | 1.25 | 1.50 | 0.84 |
| 5.15 | 1.39 | 1.03 | 0.60 | 0.52 | 1.18 | 0.74 | 0.79 | 1.27 | 1.51 | 1.01 |
| 5.25 | 1.28 | 1.08 | 0.64 | 0.56 | 1.13 | 0.74 | 0.75 | 1.09 | 1.37 | 1.10 |
| 5.35 | 1.20 | 1.12 | 0.60 | 0.53 | 1.10 | 0.74 | 0.69 | 1.31 | 1.43 | 1.09 |
| 5.45 | 1.18 | 1.13 | 0.63 | 0.65 | 1.05 | 0.75 | 0.68 | 1.36 | 1.37 | 1.10 |
| 5.55 | 1.14 | 1.13 | 0.62 | 0.65 | 1.01 | 0.77 | 0.68 | 1.02 | 1.51 | 1.35 |
| 5.65 | 1.02 | 1.16 | 0.62 | 0.66 | 0.98 | 0.77 | 0.64 | 1.20 | 1.48 | 1.26 |
| 5.75 | 0.97 | 1.16 | 0.68 | 0.75 | 0.97 | 0.81 | 0.71 | 1.20 | 1.41 | 1.46 |
| 5.85 | 0.94 | 1.16 | 0.79 | 0.73 | 0.95 | 0.83 | 0.73 | 1.13 | 1.35 | 1.48 |
| 5.95 | 0.91 | 1.12 | 0.76 | 0.68 | 0.95 | 0.84 | 0.70 | 1.25 | 1.39 | 1.46 |

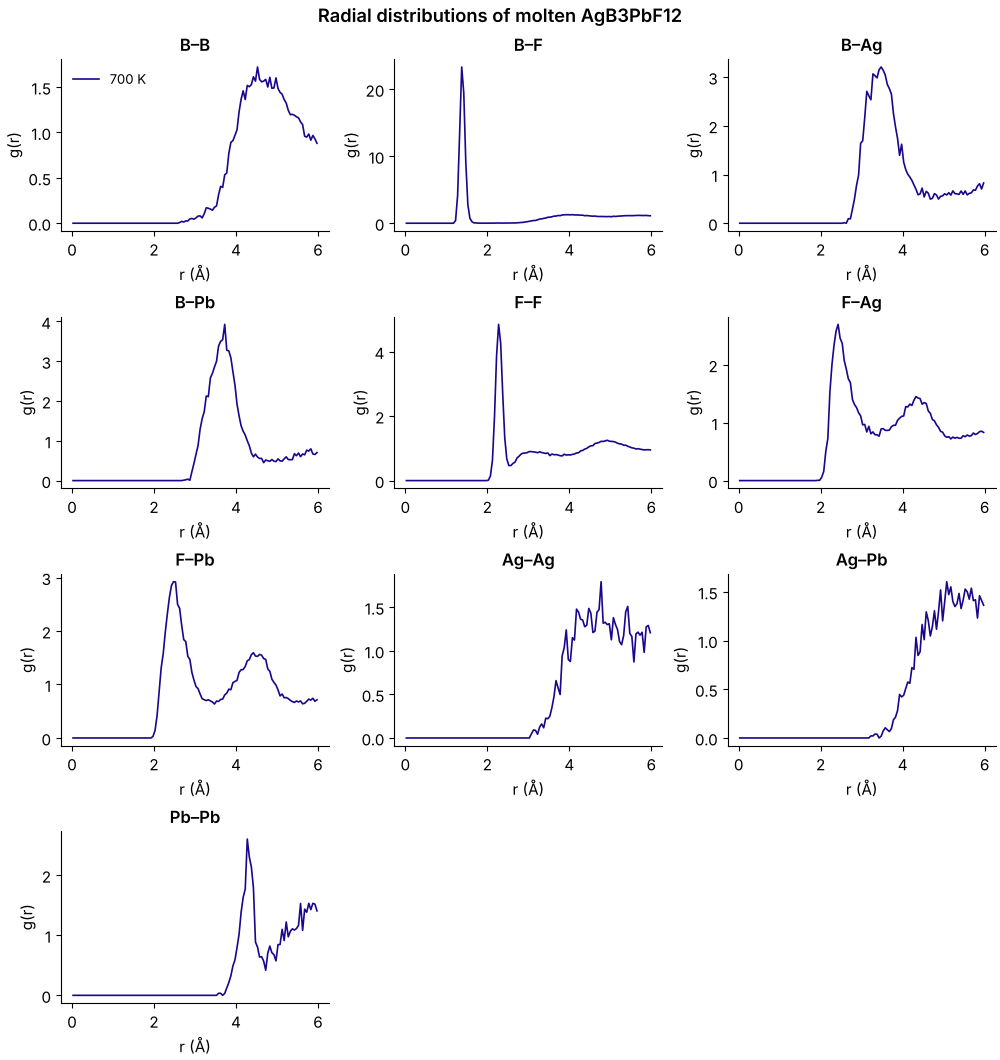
The radial distribution of each pair of elements in molten AgB3PbF12, at 700 K.

The number of neighbours is the integral of 4πr²ρ g(r) out to the minimum after the first peak, on the finer steps. A peak under 0.8 doesn't count, and a pair is left out unless g(r), smoothed, then falls to under 1 and under 0.6 of the peak within the range gathered.

| T (K) | Pair | Peak (Å) | Height | Minimum (Å) | Of the second round the first | Of the first round the second |
| --- | --- | --- | --- | --- | --- | --- |
| 700 | B–F | 1.38 | 23.3 | 1.95 | 3.88 | 0.97 |
| 700 | B–Ag | 3.48 | 3.2 | 4.90 | 2.03 | 6.10 |
| 700 | B–Pb | 3.73 | 3.9 | 4.80 | 2.08 | 6.24 |
| 700 | F–F | 2.27 | 4.8 | 2.60 | 3.06 | 3.06 |
| 700 | F–Ag | 2.43 | 2.7 | 3.35 | 0.59 | 7.11 |
| 700 | F–Pb | 2.48 | 2.9 | 3.50 | 0.70 | 8.39 |
| 700 | Pb–Pb | 4.28 | 2.6 | 4.70 | 0.86 | 0.86 |

## Diffusion

The mean squared displacement of B, in Å²:

| Time (ps) | 700 K |
| --- | --- |
| 0.1 | 0.17 |
| 0.2 | 0.41 |
| 0.3 | 0.62 |
| 0.4 | 0.81 |
| 0.7 | 1.27 |
| 1.2 | 1.88 |
| 1.9 | 2.58 |
| 3.1 | 3.68 |
| 5.0 | 5.40 |
| 7.5 | 7.52 |
| 10.0 | 9.47 |
| 12.5 | 11.70 |
| 15.0 | 13.84 |
| 17.5 | 16.02 |
| 20.0 | 17.57 |

The mean squared displacement of F, in Å²:

| Time (ps) | 700 K |
| --- | --- |
| 0.1 | 0.35 |
| 0.2 | 0.85 |
| 0.3 | 1.27 |
| 0.4 | 1.61 |
| 0.7 | 2.43 |
| 1.2 | 3.49 |
| 1.9 | 4.64 |
| 3.1 | 6.29 |
| 5.0 | 8.49 |
| 7.5 | 10.90 |
| 10.0 | 12.90 |
| 12.5 | 15.10 |
| 15.0 | 17.10 |
| 17.5 | 19.35 |
| 20.0 | 20.79 |

The mean squared displacement of Ag, in Å²:

| Time (ps) | 700 K |
| --- | --- |
| 0.1 | 0.14 |
| 0.2 | 0.43 |
| 0.3 | 0.75 |
| 0.4 | 1.06 |
| 0.7 | 1.73 |
| 1.2 | 2.39 |
| 1.9 | 3.15 |
| 3.1 | 4.27 |
| 5.0 | 6.01 |
| 7.5 | 8.30 |
| 10.0 | 10.23 |
| 12.5 | 12.73 |
| 15.0 | 14.39 |
| 17.5 | 16.56 |
| 20.0 | 17.46 |

The mean squared displacement of Pb, in Å²:

| Time (ps) | 700 K |
| --- | --- |
| 0.1 | 0.07 |
| 0.2 | 0.20 |
| 0.3 | 0.34 |
| 0.4 | 0.48 |
| 0.7 | 0.79 |
| 1.2 | 1.12 |
| 1.9 | 1.48 |
| 3.1 | 2.00 |
| 5.0 | 2.69 |
| 7.5 | 3.64 |
| 10.0 | 4.59 |
| 12.5 | 5.66 |
| 15.0 | 6.48 |
| 17.5 | 7.59 |
| 20.0 | 7.79 |

D is a sixth of the slope between a tenth and four tenths of the run, with an error from resampling the atoms. The table has it in 10⁻⁵ cm²/s, which is a tenth of an Å²/ps.

| Element | 700 K |
| --- | --- |
| B | 1.38 ± 0.14 |
| F | 1.38 ± 0.07 |
| Ag | 1.31 ± 0.22 |
| Pb | 0.60 ± 0.08 |

## Ionic conductivity

If the ions moved independently with their nominal charges, σ would be Σ N q² D / (V kT), which is 16.02 S/cm when q is in e, D in Å²/ps, V in Å³ and kT in eV. At 700 K that is 16.02 × (48 × 3² × 0.1379 + 192 × 1² × 0.1381 + 16 × 1² × 0.1311 + 16 × 2² × 0.0597)/(4466 × 0.0603) = 5.47 S/cm. Ions that are bound in a complex move together and carry less. So the second value uses the growth of the squared total dipole, Σ q r, between 1 and 3 ps, in the place of 6 t Σ N q² D. Its error is from five blocks.

| T (K) | Independent (S/cm) | Dipole's growth over 6 t V (e²/Å ps) | Together (S/cm) |
| --- | --- | --- | --- |
| 700 | 5.47 ± 0.36 | 2.46e-3 ± 8.40e-4 | 0.65 ± 0.22 |

## Viscosity

The viscosity is V/kT times the integral of a shear stress's correlation with itself. Five independent shear stresses were followed, each in two halves of the run, and the error is the standard error of those ten. The table has the integral in mPa s against its upper limit.

| Limit (ps) | 700 K |
| --- | --- |
| 0.2 | 0.95 ± 0.05 |
| 0.4 | 1.23 ± 0.09 |
| 0.6 | 1.35 ± 0.12 |
| 0.8 | 1.51 ± 0.14 |
| 1.0 | 1.62 ± 0.16 |
| 1.2 | 1.69 ± 0.18 |
| 1.4 | 1.76 ± 0.19 |
| 1.6 | 1.82 ± 0.21 |
| 1.8 | 1.86 ± 0.23 |
| 2.0 | 1.91 ± 0.26 |
| 2.2 | 1.92 ± 0.27 |
| 2.4 | 1.97 ± 0.27 |
| 2.6 | 2.00 ± 0.29 |
| 2.8 | 2.03 ± 0.30 |
| 3.0 | 2.07 ± 0.31 |
| 3.2 | 2.09 ± 0.31 |
| 3.4 | 2.08 ± 0.32 |
| 3.6 | 2.10 ± 0.33 |
| 3.8 | 2.18 ± 0.34 |
| 4.0 | 2.22 ± 0.34 |

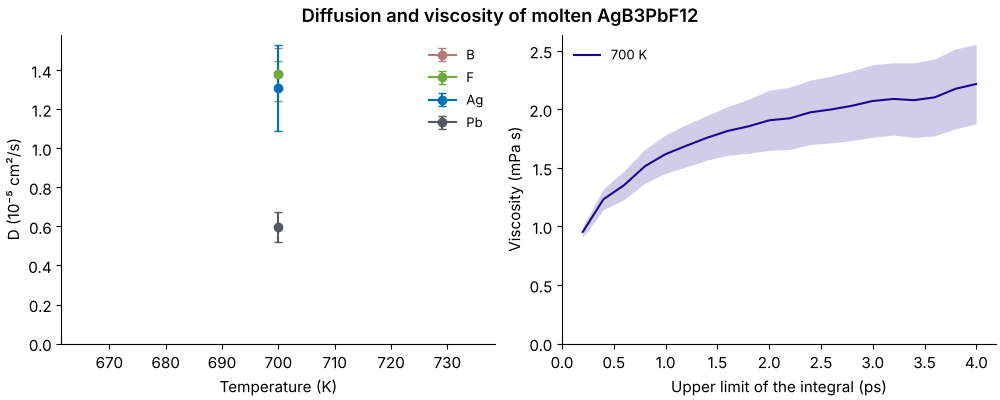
Each element's diffusion coefficient in molten AgB3PbF12 at the one temperature that was kept (left), and the Green–Kubo integral of its shear stress with its standard error (right). Its noise grows with the limit, so a viscosity is read from the first stretch that rises by under 15%, if there is one, and leaves out any later drift.

Noise grows with the limit, so the value taken is the mean over the first stretch, from 0.6, 1, 1.4 or 2 ps to twice that, in which the integral rises by under 15%. Half that stretch's change is added to its error in quadrature. Failing such a stretch the last is used, and gives only a lower limit if the rise is larger than the error. At 700 K it is 2.05 ± 0.34 mPa s, from 2 to 4 ps.
